# Piezoelectricity, polarisation and second harmonics: Li5H2NO2, polymorph S26

The nominal charges in Li5H2NO2 are Li +1, H +1, N -3 and O -2.

## Strained cells

The point group 1 has no inversion centre, so a strain can polarise the crystal. The relaxed cell was strained in each of the six ways, in both senses, with the atoms held at their fractional places. Each cell gave its polarisation as a Berry phase, its stress and its forces, in r²SCAN+rVV10 in our DFT code, on a mesh of 6×4×2 k-points. Shears are engineering strains, and a positive stress is a tension. The phases are along the cell's three vectors, in cycles, and only their changes mean anything. For each cell our DFT code printed the axis, the mesh, and the electronic, ionic and total phases, and returned the stress in GPa, as xx, yy, zz, yz, xz and xy, and the forces in eV/Å:

```
strain xx +1%
b1 6×4×2 -0.70991691 99.12919518 98.41927827
b2 6×4×2 0.25560384 101.66687995 101.92248379
b3 6×4×2 -0.43536539 96.67266474 96.23729935
stress 2.1813 0.3217 0.3203 0.0006 -0.0006 0.0116
H1 -0.01737 -0.00135 0.00858
H2 0.22671 -0.06711 0.11555
H3 0.19070 -0.07150 -0.09507
H4 -0.11143 -0.08141 0.06379
H5 -0.34247 -0.10485 -0.04885
H6 0.10873 0.08125 0.06088
H7 0.34366 0.10406 -0.05039
H8 -0.22371 0.06673 0.11573
H9 -0.18827 0.06921 -0.09564
H10 0.07792 -0.05906 0.01986
H11 0.01657 0.00056 0.00956
H12 -0.07758 0.05850 0.02070
Li1 -0.00118 0.00065 -0.00455
Li2 0.00923 0.00033 0.00466
Li3 0.00778 0.00083 -0.00310
Li4 0.00268 -0.00036 0.00647
Li5 0.01329 0.01315 0.00221
Li6 0.00051 -0.00715 0.00583
Li7 0.00113 -0.00018 0.00793
Li8 -0.00790 0.00386 -0.00140
Li9 0.00204 0.00037 0.00534
Li10 -0.00046 -0.00016 0.00363
Li11 0.00087 -0.00076 -0.00429
Li12 0.00007 -0.00019 -0.00960
Li13 -0.00779 -0.00048 -0.00192
Li14 -0.00237 0.00042 0.00798
Li15 -0.01384 -0.01328 0.00236
Li16 0.00022 -0.00009 0.01555
Li17 0.00086 -0.00005 0.00518
Li18 -0.00044 0.00006 -0.00158
Li19 -0.00004 -0.00031 0.01384
Li20 0.00017 -0.00030 0.00402
Li21 0.00034 0.00034 -0.00467
Li22 -0.00879 -0.00015 0.00440
Li23 0.00003 -0.00022 0.01349
Li24 -0.00047 -0.00012 0.00051
Li25 0.00017 -0.00030 0.00283
Li26 -0.00045 0.00754 0.00593
Li27 -0.00191 0.00014 0.00453
Li28 0.00834 -0.00416 -0.00330
Li29 -0.00207 -0.00021 0.00507
Li30 0.00028 0.00034 0.00152
N1 0.00210 0.00040 -0.09813
N2 -0.00238 0.00172 0.17499
N3 0.13169 -0.01055 -0.12091
N4 -0.29264 -0.10968 0.03243
N5 -0.13468 0.01164 -0.12068
N6 0.29175 0.11189 0.03075
O1 0.00055 -0.00088 -0.01070
O2 -0.00160 0.00083 -0.01303
O3 0.00070 0.00047 -0.00959
O4 0.00030 -0.00052 -0.00263
O5 0.00120 0.00517 -0.00950
O6 0.00334 0.00027 -0.01000
O7 -0.00389 -0.00236 -0.00771
O8 0.00075 0.00835 -0.01231
O9 -0.00173 -0.00441 -0.00895
O10 -0.00175 -0.00094 -0.00857
O11 0.00337 0.00165 -0.00651
O12 -0.00081 -0.00764 -0.01253

strain xx -1%
b1 6×4×2 -0.70980361 99.12919518 98.41939157
b2 6×4×2 0.25575850 101.66687995 101.92263845
b3 6×4×2 -0.43575784 96.67266474 96.23690691
stress -2.2163 -0.3284 -0.3304 0.0002 0.0018 -0.0133
H1 0.01801 0.00293 -0.00921
H2 -0.23409 0.07078 -0.12213
H3 -0.19581 0.07544 0.10048
H4 0.11205 0.08452 -0.06599
H5 0.36222 0.11389 0.05231
H6 -0.10911 -0.08396 -0.06326
H7 -0.36221 -0.11212 0.05428
H8 0.23088 -0.06978 -0.12244
H9 0.19263 -0.07328 0.10121
H10 -0.07802 0.06118 -0.01982
H11 -0.01735 -0.00207 -0.00907
H12 0.07841 -0.06039 -0.02032
Li1 0.00082 -0.00048 0.00589
Li2 -0.00872 0.00028 -0.00547
Li3 -0.00698 -0.00039 0.00265
Li4 -0.00257 0.00024 -0.00611
Li5 -0.01284 -0.01225 -0.00216
Li6 -0.00030 0.00660 -0.00492
Li7 -0.00104 0.00027 -0.00703
Li8 0.00797 -0.00336 0.00233
Li9 -0.00186 -0.00058 -0.00438
Li10 0.00032 -0.00004 -0.00283
Li11 -0.00096 0.00037 0.00487
Li12 -0.00016 -0.00041 0.00746
Li13 0.00687 0.00061 0.00215
Li14 0.00230 -0.00055 -0.00712
Li15 0.01254 0.01214 -0.00273
Li16 0.00008 0.00010 -0.01388
Li17 -0.00103 -0.00008 -0.00480
Li18 0.00018 0.00024 0.00331
Li19 0.00007 0.00018 -0.01189
Li20 -0.00020 0.00002 -0.00348
Li21 0.00008 -0.00005 0.00553
Li22 0.00889 -0.00003 -0.00563
Li23 0.00028 -0.00029 -0.01276
Li24 0.00046 0.00016 -0.00052
Li25 0.00014 -0.00022 -0.00419
Li26 0.00041 -0.00662 -0.00465
Li27 0.00168 -0.00024 -0.00401
Li28 -0.00765 0.00349 0.00381
Li29 0.00199 0.00032 -0.00381
Li30 -0.00030 -0.00009 -0.00093
N1 -0.00268 -0.00091 0.10177
N2 0.00296 -0.00268 -0.18455
N3 -0.13749 0.01149 0.12663
N4 0.31115 0.11472 -0.03672
N5 0.14005 -0.01283 0.12726
N6 -0.31211 -0.11655 -0.03444
O1 -0.00049 0.00027 0.00951
O2 0.00142 -0.00035 0.01118
O3 -0.00038 -0.00050 0.00849
O4 0.00067 -0.00028 0.00267
O5 -0.00158 -0.00501 0.00832
O6 -0.00282 -0.00006 0.00835
O7 0.00352 0.00231 0.00597
O8 -0.00096 -0.00826 0.01296
O9 0.00175 0.00471 0.00758
O10 0.00149 0.00066 0.00702
O11 -0.00327 -0.00196 0.00497
O12 0.00073 0.00880 0.01225

strain yy +1%
b1 6×4×2 -0.70989267 99.12919518 98.41930251
b2 6×4×2 0.25562759 101.66687995 101.92250754
b3 6×4×2 -0.43541047 96.67266474 96.23725427
stress 0.3229 1.8458 0.3348 0.0010 0.0010 -0.0019
H1 -0.04537 -0.18331 -0.13173
H2 0.00924 -0.01739 -0.00228
H3 0.02463 -0.01596 -0.01102
H4 -0.06620 -0.06692 0.04135
H5 -0.02603 -0.02151 0.00216
H6 0.06879 0.07064 0.04404
H7 0.02569 0.02118 0.00214
H8 -0.00897 0.01779 -0.00235
H9 -0.02345 0.01499 -0.00987
H10 0.09278 -0.14854 0.08605
H11 0.04398 0.18276 -0.13159
H12 -0.09065 0.14514 0.08596
Li1 -0.00323 0.00155 -0.00710
Li2 0.00428 0.00289 0.00982
Li3 0.00161 -0.00210 0.00185
Li4 0.00233 -0.00137 0.00656
Li5 0.00740 -0.01342 0.00816
Li6 0.00125 -0.00430 0.00549
Li7 0.00094 0.00153 0.00707
Li8 -0.00353 0.00804 -0.00660
Li9 0.00170 -0.00082 0.00517
Li10 -0.00080 -0.00066 0.00481
Li11 0.00263 -0.00168 -0.00757
Li12 -0.00015 -0.00036 -0.00328
Li13 -0.00153 0.00241 0.00293
Li14 -0.00166 0.00149 0.00684
Li15 -0.00797 0.01329 0.00838
Li16 0.00024 0.00010 0.02043
Li17 0.00060 -0.00009 0.00604
Li18 -0.00046 0.00014 0.00086
Li19 -0.00025 0.00022 0.01375
Li20 0.00028 -0.00001 0.00109
Li21 0.00054 -0.00001 -0.00734
Li22 -0.00397 -0.00263 0.00964
Li23 0.00005 -0.00020 0.00583
Li24 -0.00062 -0.00040 0.00076
Li25 0.00013 -0.00023 0.00151
Li26 -0.00124 0.00441 0.00588
Li27 -0.00167 -0.00131 0.00379
Li28 0.00434 -0.00799 -0.00821
Li29 -0.00144 0.00055 0.00558
Li30 0.00044 0.00041 0.00286
N1 -0.00303 -0.00309 -0.05283
N2 -0.00126 0.00026 -0.01694
N3 -0.08935 0.11404 -0.06334
N4 0.03814 0.14263 0.11613
N5 0.08707 -0.11124 -0.06285
N6 -0.03665 -0.14130 0.11658
O1 0.00035 -0.00080 -0.00615
O2 -0.00165 0.00225 -0.00992
O3 0.00053 0.00087 -0.00578
O4 0.00043 -0.00052 -0.00357
O5 -0.00072 0.00275 -0.01189
O6 0.00347 -0.00026 -0.01097
O7 -0.00003 0.00113 -0.01239
O8 -0.00375 0.01176 -0.00926
O9 0.00025 -0.00203 -0.01203
O10 -0.00187 -0.00179 -0.01042
O11 -0.00029 -0.00224 -0.01244
O12 0.00371 -0.01076 -0.00977

strain yy -1%
b1 6×4×2 -0.70982722 99.12919518 98.41936796
b2 6×4×2 0.25573547 101.66687995 101.92261542
b3 6×4×2 -0.43571372 96.67266474 96.23695103
stress -0.3272 -1.8654 -0.3434 -0.0003 0.0000 0.0028
H1 0.04797 0.18939 0.13807
H2 -0.00950 0.01731 0.00334
H3 -0.02532 0.01602 0.01109
H4 0.06734 0.06710 -0.04213
H5 0.02650 0.02128 -0.00355
H6 -0.06988 -0.07050 -0.04528
H7 -0.02490 -0.02008 -0.00325
H8 0.00924 -0.01716 0.00319
H9 0.02354 -0.01534 0.01014
H10 -0.09651 0.15175 -0.08960
H11 -0.04663 -0.18874 0.13904
H12 0.09493 -0.14795 -0.08904
Li1 0.00298 -0.00145 0.00850
Li2 -0.00354 -0.00200 -0.01061
Li3 -0.00074 0.00280 -0.00239
Li4 -0.00223 0.00124 -0.00626
Li5 -0.00670 0.01642 -0.00844
Li6 -0.00088 0.00380 -0.00459
Li7 -0.00079 -0.00147 -0.00608
Li8 0.00348 -0.00765 0.00761
Li9 -0.00158 0.00064 -0.00419
Li10 0.00066 0.00043 -0.00404
Li11 -0.00281 0.00137 0.00824
Li12 0.00007 -0.00023 0.00102
Li13 0.00052 -0.00253 -0.00279
Li14 0.00159 -0.00161 -0.00596
Li15 0.00645 -0.01654 -0.00909
Li16 0.00007 -0.00009 -0.01873
Li17 -0.00076 -0.00005 -0.00576
Li18 0.00021 0.00016 0.00078
Li19 0.00028 -0.00037 -0.01190
Li20 -0.00031 -0.00026 -0.00040
Li21 -0.00012 0.00031 0.00815
Li22 0.00386 0.00216 -0.01086
Li23 0.00025 -0.00030 -0.00499
Li24 0.00059 0.00047 -0.00081
Li25 0.00019 -0.00029 -0.00235
Li26 0.00104 -0.00352 -0.00463
Li27 0.00138 0.00123 -0.00320
Li28 -0.00354 0.00739 0.00880
Li29 0.00142 -0.00046 -0.00435
Li30 -0.00044 -0.00012 -0.00232
N1 0.00264 0.00264 0.05393
N2 0.00166 -0.00106 0.01840
N3 0.09358 -0.11766 0.06498
N4 -0.04157 -0.15031 -0.12260
N5 -0.09178 0.11452 0.06515
N6 0.03809 0.14946 -0.12257
O1 -0.00030 0.00017 0.00475
O2 0.00156 -0.00174 0.00797
O3 -0.00023 -0.00089 0.00455
O4 0.00054 -0.00028 0.00343
O5 0.00035 -0.00229 0.01083
O6 -0.00312 0.00044 0.00936
O7 -0.00031 -0.00149 0.01079
O8 0.00498 -0.01064 0.01011
O9 -0.00024 0.00204 0.01081
O10 0.00168 0.00150 0.00894
O11 0.00038 0.00221 0.01107
O12 -0.00524 0.01087 0.00970

strain zz +1%
b1 6×4×2 -0.71002803 99.12919518 98.41916715
b2 6×4×2 0.25557484 101.66687995 101.92245479
b3 6×4×2 -0.43519689 96.67266474 96.23746785
stress 0.3228 0.3362 1.8742 0.0008 -0.0001 -0.0198
H1 -0.01671 -0.11143 -0.12537
H2 0.08406 -0.00575 0.10583
H3 0.08460 -0.03227 -0.13241
H4 -0.07120 -0.05701 0.13840
H5 0.00008 -0.00256 -0.00760
H6 0.06879 0.05900 0.13659
H7 0.00121 0.00310 -0.00802
H8 -0.08569 0.00628 0.10784
H9 -0.08748 0.03188 -0.13678
H10 0.02744 -0.06771 0.10330
H11 0.01592 0.11259 -0.12631
H12 -0.02846 0.06932 0.10686
Li1 -0.00460 -0.00331 0.01406
Li2 -0.00254 0.00639 -0.02243
Li3 0.00297 0.00469 -0.00248
Li4 0.00187 -0.00131 0.00521
Li5 0.00267 0.01521 -0.02356
Li6 0.00021 -0.00635 0.00716
Li7 0.00152 0.00068 0.00509
Li8 0.00100 0.00378 0.01709
Li9 0.00061 0.00059 0.00531
Li10 -0.00105 0.00002 0.00330
Li11 0.00420 0.00312 0.01350
Li12 -0.00007 -0.00023 -0.02630
Li13 -0.00289 -0.00436 -0.00186
Li14 -0.00122 0.00147 0.00588
Li15 -0.00307 -0.01545 -0.02372
Li16 0.00024 0.00000 -0.00208
Li17 0.00069 -0.00006 0.00445
Li18 -0.00053 0.00016 0.02233
Li19 -0.00027 0.00001 0.00854
Li20 0.00034 -0.00007 0.00051
Li21 0.00056 0.00020 0.00459
Li22 0.00283 -0.00624 -0.02248
Li23 0.00003 -0.00019 -0.00181
Li24 -0.00069 -0.00028 0.00178
Li25 0.00013 -0.00023 -0.01061
Li26 -0.00024 0.00653 0.00738
Li27 -0.00234 -0.00059 0.00398
Li28 -0.00058 -0.00354 0.01712
Li29 -0.00027 -0.00071 0.00528
Li30 0.00068 -0.00001 0.00282
N1 0.00213 -0.00153 -0.18136
N2 0.00290 -0.00030 0.18648
N3 0.05702 0.05401 -0.13063
N4 0.02665 0.11681 0.09269
N5 -0.05382 -0.05690 -0.13127
N6 -0.02767 -0.11754 0.09378
O1 0.00024 -0.00046 -0.00485
O2 -0.00137 0.00260 -0.00950
O3 0.00069 0.00065 -0.00805
O4 0.00038 -0.00048 -0.00635
O5 0.00725 0.00687 -0.01291
O6 0.00194 -0.00190 -0.00984
O7 -0.00241 -0.00099 -0.01036
O8 -0.00468 0.01607 -0.00803
O9 -0.00774 -0.00652 -0.01292
O10 -0.00031 -0.00041 -0.00901
O11 0.00146 0.00001 -0.00983
O12 0.00461 -0.01529 -0.00846

strain zz -1%
b1 6×4×2 -0.70969931 99.12919518 98.41949587
b2 6×4×2 0.25578071 101.66687995 101.92266066
b3 6×4×2 -0.43590572 96.67266474 96.23675902
stress -0.3278 -0.3420 -1.8947 0.0000 0.0012 0.0209
H1 0.01825 0.11696 0.12632
H2 -0.08688 0.00636 -0.10525
H3 -0.08828 0.03383 0.13387
H4 0.07368 0.05965 -0.13992
H5 0.00016 0.00332 0.00600
H6 -0.07100 -0.06131 -0.13839
H7 -0.00020 -0.00298 0.00668
H8 0.08863 -0.00637 -0.10754
H9 0.09079 -0.03376 0.13864
H10 -0.02821 0.07003 -0.10357
H11 -0.01758 -0.11815 0.12843
H12 0.03004 -0.07154 -0.10686
Li1 0.00426 0.00361 -0.01286
Li2 0.00362 -0.00574 0.02269
Li3 -0.00219 -0.00417 0.00196
Li4 -0.00168 0.00123 -0.00447
Li5 -0.00190 -0.01444 0.02396
Li6 0.00022 0.00580 -0.00629
Li7 -0.00140 -0.00057 -0.00344
Li8 -0.00151 -0.00316 -0.01639
Li9 -0.00034 -0.00079 -0.00405
Li10 0.00086 -0.00020 -0.00227
Li11 -0.00433 -0.00364 -0.01299
Li12 -0.00003 -0.00037 0.02421
Li13 0.00197 0.00441 0.00211
Li14 0.00110 -0.00162 -0.00459
Li15 0.00146 0.01445 0.02375
Li16 0.00006 0.00000 0.00637
Li17 -0.00083 -0.00009 -0.00366
Li18 0.00026 0.00014 -0.02101
Li19 0.00029 -0.00016 -0.00551
Li20 -0.00037 -0.00021 0.00053
Li21 -0.00012 0.00009 -0.00421
Li22 -0.00328 0.00601 0.02233
Li23 0.00027 -0.00032 0.00300
Li24 0.00064 0.00033 -0.00178
Li25 0.00018 -0.00029 0.00955
Li26 -0.00003 -0.00560 -0.00614
Li27 0.00204 0.00047 -0.00308
Li28 0.00189 0.00272 -0.01705
Li29 0.00011 0.00082 -0.00372
Li30 -0.00064 0.00025 -0.00221
N1 -0.00277 0.00112 0.18462
N2 -0.00272 -0.00047 -0.18934
N3 -0.05827 -0.05617 0.12975
N4 -0.02918 -0.12455 -0.09374
N5 0.05421 0.05907 0.13118
N6 0.02827 0.12585 -0.09441
O1 -0.00017 -0.00018 0.00287
O2 0.00126 -0.00214 0.00676
O3 -0.00038 -0.00067 0.00620
O4 0.00059 -0.00032 0.00667
O5 -0.00794 -0.00677 0.01103
O6 -0.00148 0.00218 0.00745
O7 0.00199 0.00098 0.00787
O8 0.00601 -0.01655 0.00755
O9 0.00807 0.00690 0.01089
O10 0.00002 0.00007 0.00682
O11 -0.00127 -0.00037 0.00758
O12 -0.00623 0.01701 0.00706

strain yz +2%
b1 6×4×2 -0.70953435 99.12919518 98.41966083
b2 6×4×2 0.25601875 101.66687995 101.92289870
b3 6×4×2 -0.43554381 96.67266474 96.23712093
stress -0.0075 -0.0268 -0.0285 1.3729 -0.0439 0.0005
H1 -0.06426 -0.28305 -0.25309
H2 -0.08054 0.05185 -0.04372
H3 0.10331 -0.05791 -0.09303
H4 0.15023 0.14094 -0.16799
H5 -0.03898 -0.02161 -0.03487
H6 0.14285 0.14070 0.16496
H7 -0.03885 -0.02310 0.03442
H8 -0.08093 0.05330 0.04350
H9 0.10456 -0.05676 0.09504
H10 -0.12025 0.20558 -0.19155
H11 -0.06801 -0.30510 0.27114
H12 -0.11247 0.19373 0.18656
Li1 -0.02350 -0.01341 0.00550
Li2 0.02520 0.01404 0.01004
Li3 -0.00004 0.00491 0.01001
Li4 0.00318 0.01385 -0.00223
Li5 -0.00671 0.01044 0.02715
Li6 -0.01274 0.01331 -0.01625
Li7 -0.00247 0.01205 0.00124
Li8 0.02135 -0.00919 0.01370
Li9 0.00447 0.01118 0.00161
Li10 -0.00428 0.01018 0.00084
Li11 -0.02379 -0.01383 -0.00327
Li12 0.02901 -0.01987 -0.00039
Li13 -0.00025 0.00589 -0.00916
Li14 0.00310 0.01345 0.00326
Li15 -0.00713 0.01130 -0.02862
Li16 0.00974 0.02940 0.00034
Li17 -0.00238 0.01292 0.00052
Li18 0.01200 0.01371 0.00159
Li19 0.00427 0.02493 0.00073
Li20 0.00059 0.00034 0.00043
Li21 -0.01341 -0.01144 0.00106
Li22 0.02491 0.01371 -0.01155
Li23 0.00550 0.01426 0.00028
Li24 0.00251 0.00293 -0.00036
Li25 -0.01094 -0.00244 -0.00065
Li26 -0.01318 0.01393 0.01684
Li27 -0.00398 0.00709 -0.00052
Li28 0.02173 -0.01120 -0.01180
Li29 0.00457 0.01150 -0.00062
Li30 -0.00330 0.00675 0.00031
N1 -0.27385 -0.17344 0.00069
N2 -0.22363 0.01272 0.00179
N3 0.20293 -0.18275 0.12681
N4 0.08234 0.26128 0.23288
N5 0.19265 -0.17087 -0.12967
N6 0.08756 0.28388 -0.24757
O1 -0.01371 -0.01276 -0.00134
O2 0.00621 -0.01955 0.00615
O3 -0.00543 -0.01323 0.00161
O4 -0.01100 -0.01566 -0.00016
O5 -0.01710 -0.02579 0.02056
O6 0.01052 -0.02147 -0.00645
O7 -0.00588 -0.02502 0.00171
O8 0.02275 -0.02769 0.04818
O9 -0.01780 -0.02516 -0.02111
O10 0.00538 -0.02197 -0.00215
O11 -0.00337 -0.02561 -0.00567
O12 0.02071 -0.02618 -0.04766

strain yz -2%
b1 6×4×2 -0.71019050 99.12919518 98.41900468
b2 6×4×2 0.25533884 101.66687995 101.92221879
b3 6×4×2 -0.43556576 96.67266474 96.23709899
stress -0.0083 -0.0294 -0.0302 -1.3722 0.0450 -0.0008
H1 0.07006 0.30411 0.26843
H2 0.08048 -0.05203 0.04330
H3 -0.10636 0.05835 0.09568
H4 -0.14261 -0.13598 0.16149
H5 0.03887 0.02283 0.03442
H6 -0.15060 -0.14573 -0.17201
H7 0.04022 0.02277 -0.03458
H8 0.08099 -0.05254 -0.04414
H9 -0.10225 0.05613 -0.09225
H10 0.11150 -0.19383 0.18398
H11 0.06225 0.28402 -0.25448
H12 0.12204 -0.20523 -0.19413
Li1 0.02384 0.01340 -0.00278
Li2 -0.02456 -0.01334 -0.01138
Li3 0.00016 -0.00404 -0.00959
Li4 -0.00325 -0.01396 0.00257
Li5 0.00676 -0.01057 -0.02822
Li6 0.01329 -0.01337 0.01666
Li7 0.00258 -0.01206 -0.00037
Li8 -0.02151 0.00911 -0.01228
Li9 -0.00445 -0.01134 -0.00076
Li10 0.00407 -0.01039 0.00021
Li11 0.02300 0.01362 0.00515
Li12 -0.02909 0.01927 -0.00034
Li13 -0.00001 -0.00622 0.01019
Li14 -0.00299 -0.01364 -0.00255
Li15 0.00626 -0.01141 0.02712
Li16 -0.00943 -0.02939 0.00031
Li17 0.00216 -0.01308 -0.00027
Li18 -0.01223 -0.01341 0.00147
Li19 -0.00424 -0.02510 0.00047
Li20 -0.00066 -0.00063 0.00049
Li21 0.01383 0.01174 0.00090
Li22 -0.02491 -0.01400 0.00981
Li23 -0.00519 -0.01479 -0.00001
Li24 -0.00254 -0.00283 0.00078
Li25 0.01126 0.00192 -0.00089
Li26 0.01278 -0.01348 -0.01604
Li27 0.00377 -0.00708 0.00119
Li28 -0.02081 0.01108 0.01288
Li29 -0.00449 -0.01139 0.00180
Li30 0.00340 -0.00648 0.00062
N1 0.27365 0.17335 0.00576
N2 0.22416 -0.01361 0.00099
N3 -0.19277 0.17158 -0.12508
N4 -0.09133 -0.28333 -0.24620
N5 -0.20363 0.18191 0.13252
N6 -0.08067 -0.26125 0.23454
O1 0.01374 0.01215 -0.00021
O2 -0.00607 0.01986 -0.00815
O3 0.00567 0.01314 -0.00267
O4 0.01197 0.01487 0.00037
O5 0.01594 0.02571 -0.02142
O6 -0.01047 0.02179 0.00495
O7 0.00576 0.02502 -0.00325
O8 -0.02016 0.02687 -0.04752
O9 0.01865 0.02568 0.02012
O10 -0.00553 0.02173 0.00066
O11 0.00336 0.02532 0.00435
O12 -0.02362 0.02820 0.04740

strain xz +2%
b1 6×4×2 -0.70915226 99.12919518 98.42004292
b2 6×4×2 0.25621551 101.66687995 101.92309546
b3 6×4×2 -0.43558545 96.67266474 96.23707929
stress -0.0338 -0.0071 -0.0303 -0.0441 1.4428 0.0028
H1 -0.05924 -0.07581 -0.04906
H2 0.27303 -0.06003 0.22226
H3 -0.27973 0.10808 0.24986
H4 0.19549 0.15023 -0.20599
H5 -0.11250 -0.00771 -0.07030
H6 0.18188 0.14203 0.19201
H7 -0.11769 -0.00909 0.06882
H8 0.29300 -0.06592 -0.23586
H9 -0.26470 0.09718 -0.24015
H10 0.10877 -0.13152 0.10606
H11 -0.05872 -0.07516 0.04771
H12 0.11370 -0.13800 -0.11214
Li1 -0.01199 -0.02417 -0.00027
Li2 0.00895 0.02668 0.00119
Li3 -0.00395 0.00067 0.00599
Li4 0.01292 0.00289 0.00480
Li5 -0.00424 -0.01751 0.00705
Li6 0.01516 -0.01216 0.00207
Li7 0.01405 -0.00251 0.00383
Li8 -0.00120 0.02020 -0.00778
Li9 0.01142 0.00493 0.00193
Li10 0.00663 -0.00359 -0.00315
Li11 -0.01053 -0.02492 0.00168
Li12 -0.02675 0.03229 -0.00047
Li13 -0.00272 0.00084 -0.00581
Li14 0.01600 0.00264 -0.00278
Li15 -0.00379 -0.01681 -0.00759
Li16 0.02227 0.00750 0.00059
Li17 0.00941 -0.00286 0.00188
Li18 0.00169 0.01863 0.00003
Li19 0.02434 0.00294 0.00008
Li20 0.00753 -0.00045 0.00124
Li21 -0.01090 -0.01386 0.00193
Li22 0.00894 0.02646 -0.00306
Li23 0.02917 0.00390 0.00076
Li24 0.00091 0.00322 -0.00158
Li25 0.00529 0.00037 -0.00080
Li26 0.01476 -0.01213 -0.00188
Li27 0.00810 -0.00338 -0.00496
Li28 -0.00352 0.01944 0.00983
Li29 0.01064 0.00513 -0.00050
Li30 0.00320 -0.00287 0.00321
N1 -0.27298 -0.27378 0.01017
N2 0.45800 -0.22359 -0.00612
N3 -0.32883 0.19768 0.11773
N4 0.13793 0.06711 0.02296
N5 -0.31490 0.19739 -0.10243
N6 0.13367 0.06689 -0.01763
O1 -0.01973 -0.01518 0.00008
O2 -0.02491 0.00682 -0.00525
O3 -0.02065 0.00164 0.00118
O4 -0.00454 -0.00738 0.00016
O5 -0.02164 -0.01652 0.01975
O6 -0.02020 0.01112 0.00518
O7 -0.01868 -0.00974 -0.00613
O8 -0.02666 0.01904 -0.01818
O9 -0.02006 -0.01703 -0.02137
O10 -0.01707 0.00428 -0.00165
O11 -0.01622 -0.00758 0.00243
O12 -0.02757 0.02306 0.01846

strain xz -2%
b1 6×4×2 -0.71056413 99.12919518 98.41863105
b2 6×4×2 0.25514934 101.66687995 101.92202929
b3 6×4×2 -0.43554500 96.67266474 96.23711974
stress -0.0290 -0.0092 -0.0279 0.0449 -1.4417 0.0013
H1 0.05937 0.07756 0.04901
H2 -0.29209 0.06566 -0.23350
H3 0.26269 -0.09947 -0.23600
H4 -0.18670 -0.14010 0.19657
H5 0.11409 0.00861 0.06760
H6 -0.19006 -0.15172 -0.20138
H7 0.11711 0.00899 -0.07125
H8 -0.27383 0.06081 0.22407
H9 0.28126 -0.10593 0.25477
H10 -0.11099 0.13716 -0.10945
H11 0.05845 0.07355 -0.04671
H12 -0.11074 0.13248 0.10892
Li1 0.01153 0.02478 0.00257
Li2 -0.00856 -0.02618 -0.00283
Li3 0.00425 -0.00057 -0.00634
Li4 -0.01295 -0.00286 -0.00452
Li5 0.00426 0.01662 -0.00723
Li6 -0.01478 0.01234 -0.00164
Li7 -0.01390 0.00252 -0.00309
Li8 0.00132 -0.01982 0.01001
Li9 -0.01134 -0.00505 -0.00114
Li10 -0.00695 0.00349 0.00390
Li11 0.01050 0.02408 -0.00001
Li12 0.02664 -0.03289 -0.00068
Li13 0.00228 -0.00040 0.00608
Li14 -0.01590 -0.00289 0.00371
Li15 0.00293 0.01747 0.00697
Li16 -0.02196 -0.00750 0.00013
Li17 -0.00961 0.00270 -0.00169
Li18 -0.00194 -0.01833 0.00163
Li19 -0.02430 -0.00308 0.00143
Li20 -0.00758 0.00015 -0.00010
Li21 0.01133 0.01415 0.00005
Li22 -0.00870 -0.02653 0.00097
Li23 -0.02886 -0.00442 0.00139
Li24 -0.00094 -0.00318 0.00188
Li25 -0.00498 -0.00089 -0.00066
Li26 -0.01498 0.01232 0.00263
Li27 -0.00838 0.00336 0.00548
Li28 0.00421 -0.02002 -0.00799
Li29 -0.01061 -0.00510 0.00148
Li30 -0.00302 0.00304 -0.00253
N1 0.27204 0.27317 0.00163
N2 -0.45772 0.22267 -0.01586
N3 0.31357 -0.19769 -0.10865
N4 -0.13873 -0.06992 -0.01816
N5 0.32936 -0.19732 0.11213
N6 -0.13451 -0.06361 0.02295
O1 0.01975 0.01459 -0.00134
O2 0.02483 -0.00664 0.00340
O3 0.02092 -0.00177 -0.00239
O4 0.00552 0.00660 0.00051
O5 0.02096 0.01571 -0.02065
O6 0.02056 -0.01064 -0.00670
O7 0.01834 0.00988 0.00443
O8 0.02783 -0.02176 0.01851
O9 0.02041 0.01830 0.02032
O10 0.01685 -0.00455 0.00029
O11 0.01638 0.00719 -0.00387
O12 0.02611 -0.01910 -0.01904

strain xy +2%
b1 6×4×2 -0.70999518 99.12919518 98.41920000
b2 6×4×2 0.25560604 101.66687995 101.92248599
b3 6×4×2 -0.43529363 96.67266474 96.23737111
stress -0.0049 -0.0308 -0.0499 0.0010 0.0013 1.3985
H1 -0.08504 -0.07911 -0.05017
H2 -0.12519 0.07927 -0.04032
H3 -0.15455 0.07463 0.07782
H4 -0.17538 -0.14974 0.10589
H5 -0.21717 -0.13245 -0.00474
H6 0.17635 0.15328 0.10672
H7 0.21501 0.13125 -0.00524
H8 0.12387 -0.07858 -0.04080
H9 0.14925 -0.07182 0.07578
H10 -0.17664 0.19411 -0.10387
H11 0.08327 0.07613 -0.04749
H12 0.17531 -0.19043 -0.10475
Li1 0.00842 0.00015 -0.02980
Li2 0.00269 0.01202 0.03036
Li3 0.00115 0.00458 -0.00077
Li4 -0.00235 0.00566 0.00317
Li5 0.01802 0.01461 -0.01778
Li6 -0.01678 0.00343 -0.01102
Li7 0.00032 0.00192 -0.00317
Li8 0.01710 -0.01783 0.03504
Li9 0.00076 0.00345 0.00514
Li10 -0.00074 -0.00228 -0.00319
Li11 -0.00849 -0.00129 -0.03011
Li12 0.00006 -0.00038 0.01689
Li13 -0.00117 -0.00393 -0.00065
Li14 0.00289 -0.00424 0.00349
Li15 -0.01847 -0.01515 -0.01795
Li16 0.00002 0.00023 -0.00222
Li17 -0.00021 0.00192 -0.00250
Li18 -0.00036 -0.00079 0.02303
Li19 -0.00020 -0.00060 0.00785
Li20 0.00007 0.00060 0.00152
Li21 0.00048 0.00103 -0.02285
Li22 -0.00255 -0.01183 0.03009
Li23 0.00034 -0.00053 0.00456
Li24 -0.00049 -0.00148 0.00407
Li25 0.00013 -0.00029 -0.00629
Li26 0.01719 -0.00344 -0.01078
Li27 -0.00019 -0.00381 -0.00328
Li28 -0.01680 0.01874 0.03434
Li29 -0.00055 -0.00307 0.00538
Li30 0.00057 0.00161 -0.00273
N1 -0.00030 -0.00420 -0.21403
N2 0.00515 -0.00322 -0.17403
N3 0.03813 -0.13006 0.14837
N4 -0.13175 0.00160 0.04742
N5 -0.03628 0.12634 0.14882
N6 0.13515 0.00350 0.04492
O1 -0.00091 0.00055 -0.01409
O2 0.00297 -0.00300 0.00467
O3 0.00123 0.00103 -0.00629
O4 0.00031 -0.00053 -0.00857
O5 0.01266 0.00265 -0.01517
O6 -0.00170 0.00635 0.00815
O7 -0.00174 -0.00002 -0.00697
O8 0.02976 -0.01672 0.02269
O9 -0.01199 -0.00315 -0.01678
O10 -0.00131 -0.00330 0.00404
O11 0.00037 -0.00089 -0.00467
O12 -0.02966 0.01750 0.02283

strain xy -2%
b1 6×4×2 -0.70972490 99.12919518 98.41947028
b2 6×4×2 0.25575732 101.66687995 101.92263726
b3 6×4×2 -0.43583041 96.67266474 96.23683434
stress -0.0546 -0.0214 0.0314 -0.0003 -0.0002 -1.3978
H1 0.08643 0.08103 0.05001
H2 0.12298 -0.07903 0.04112
H3 0.15134 -0.07495 -0.07562
H4 0.18100 0.15427 -0.11153
H5 0.22501 0.13384 0.00431
H6 -0.18191 -0.15772 -0.11288
H7 -0.22133 -0.13168 0.00506
H8 -0.12169 0.07884 0.04139
H9 -0.14689 0.07195 -0.07358
H10 0.17144 -0.18600 0.09792
H11 -0.08480 -0.07791 0.04836
H12 -0.16950 0.18280 0.09919
Li1 -0.00799 0.00023 0.03112
Li2 -0.00204 -0.01262 -0.03156
Li3 -0.00088 -0.00431 0.00051
Li4 0.00226 -0.00568 -0.00373
Li5 -0.01813 -0.01393 0.01777
Li6 0.01740 -0.00350 0.01107
Li7 -0.00028 -0.00186 0.00282
Li8 -0.01687 0.01819 -0.03408
Li9 -0.00085 -0.00376 -0.00496
Li10 0.00078 0.00209 0.00339
Li11 0.00767 0.00067 0.03065
Li12 -0.00015 -0.00020 -0.01751
Li13 0.00076 0.00423 0.00093
Li14 -0.00283 0.00398 -0.00357
Li15 0.01775 0.01421 0.01744
Li16 0.00027 -0.00021 0.00060
Li17 -0.00007 -0.00201 0.00193
Li18 0.00018 0.00111 -0.02194
Li19 0.00025 0.00046 -0.00812
Li20 -0.00014 -0.00090 -0.00130
Li21 -0.00010 -0.00075 0.02500
Li22 0.00251 0.01286 -0.03172
Li23 -0.00002 0.00002 -0.00429
Li24 0.00053 0.00155 -0.00410
Li25 0.00018 -0.00024 0.00458
Li26 -0.01762 0.00389 0.01119
Li27 0.00016 0.00370 0.00311
Li28 0.01725 -0.01927 -0.03349
Li29 0.00073 0.00330 -0.00492
Li30 -0.00072 -0.00136 0.00304
N1 -0.00007 0.00394 0.22218
N2 -0.00449 0.00234 0.17311
N3 -0.03395 0.12202 -0.14656
N4 0.13546 -0.00442 -0.04740
N5 0.03158 -0.11865 -0.14630
N6 -0.14104 -0.00036 -0.04436
O1 0.00091 -0.00112 0.01395
O2 -0.00301 0.00341 -0.00481
O3 -0.00095 -0.00110 0.00685
O4 0.00066 -0.00026 0.00868
O5 -0.01307 -0.00251 0.01589
O6 0.00189 -0.00623 -0.00812
O7 0.00185 -0.00037 0.00698
O8 -0.02968 0.01711 -0.02029
O9 0.01207 0.00343 0.01728
O10 0.00123 0.00318 -0.00412
O11 -0.00073 0.00095 0.00479
O12 0.02927 -0.01669 -0.02137
```

A change of one cycle is a polarisation of one electron's charge times that vector over the volume. For the strain zz the phases change by -0.00033, -0.00021, 0.00071 over 2%. Multiplying by the unstrained vectors, dividing by 463.68 Å³ and by the strain, and taking 1 e/Å² as 16.022 C/m² gives -0.001, 0.000, 0.018 C/m² along x, y and z. Here and below a 3×6 matrix has the polarisation along x, y and z as rows and the strains xx, yy, zz, yz, xz and xy as columns. With the atoms held, and averaged over the symmetry, the piezoelectric tensor e in C/m² is:

```
 0.000   0.000  -0.001   0.004   0.008   0.000
 0.000   0.000   0.000   0.004   0.006   0.000
 0.010   0.008   0.018   0.000  -0.001   0.007
```

Real atoms don't stay put. The strain's forces on them, Λ, shift them by Φ⁻¹Λ, where Φ is the force constants, and the Born charges turn those shifts into a polarisation. The shifts, in Å for a strain of 1, are the following for one atom of each site, along x, y and z:

| Site | xx | yy | zz | yz | xz | xy |
| --- | --- | --- | --- | --- | --- | --- |
| H1 | 0.22 -0.15 -0.25 | -1.02 -1.71 1.15 | 1.61 1.66 -3.92 | -4.06 -3.84 1.04 | -1.55 0.86 -0.62 | -0.54 0.57 -0.26 |
| H2 | 1.66 1.21 -0.38 | -0.57 -0.85 0.74 | -0.03 -0.65 2.60 | 1.13 5.88 0.46 | 1.96 -1.07 0.40 | 0.12 0.11 -0.08 |
| H3 | 0.44 -0.85 -0.08 | -1.20 -3.18 -0.76 | 1.07 2.44 -3.22 | -0.93 -6.94 0.89 | -3.01 0.74 -0.40 | 1.12 3.51 -0.11 |
| H4 | -2.84 2.55 0.27 | 2.51 -3.45 0.13 | -0.60 0.69 2.94 | -1.01 6.47 0.51 | 3.67 -0.47 0.00 | 0.42 -1.30 -0.01 |
| H5 | -1.54 0.39 -0.10 | -0.35 0.57 -1.10 | -0.41 -1.16 0.07 | 1.19 -7.54 2.10 | -2.08 0.82 -1.66 | -0.19 -0.44 0.08 |
| H6 | 2.90 -2.65 0.32 | -2.51 3.50 0.05 | 0.54 -0.57 2.91 | -0.94 6.35 -0.51 | 3.57 -0.35 0.03 | -0.44 1.18 0.04 |
| H7 | 1.59 -0.44 -0.06 | 0.41 -0.81 -1.17 | 0.43 1.13 0.09 | 1.15 -7.60 -2.21 | -2.09 0.81 1.66 | 0.16 0.59 0.15 |
| H8 | -1.71 -1.13 -0.39 | 0.52 0.97 0.69 | 0.07 0.64 2.62 | 1.11 5.90 -0.52 | 2.00 -1.02 -0.35 | -0.10 -0.10 -0.03 |
| H9 | -0.54 0.77 -0.01 | 1.08 3.07 -0.74 | -0.91 -2.52 -3.43 | -0.74 -6.51 -0.91 | -3.14 0.41 0.41 | -0.99 -3.38 -0.17 |
| H10 | 1.40 1.14 0.53 | -0.96 -2.02 -0.35 | -0.89 -0.19 3.64 | -1.77 1.88 -0.44 | 3.15 0.63 -0.04 | -1.12 -0.07 0.34 |
| H11 | -0.21 0.14 -0.25 | 0.93 1.59 1.05 | -1.66 -1.67 -4.01 | -3.95 -3.79 -0.90 | -1.53 0.82 0.56 | 0.62 -0.49 -0.21 |
| H12 | -1.46 -1.10 0.39 | 0.81 2.07 -0.51 | 0.91 0.13 3.66 | -1.78 1.81 0.45 | 3.18 0.67 0.01 | 1.10 0.02 0.34 |
| Li1 | 0.31 -0.17 0.05 | -0.11 0.40 -0.15 | -0.05 -0.10 2.00 | 0.25 2.47 0.34 | 1.58 0.00 0.14 | 0.04 0.07 -0.57 |
| Li2 | 0.07 0.12 -0.13 | -0.01 -0.35 -0.01 | -0.09 0.48 -2.40 | -0.04 -2.34 -0.08 | -1.76 0.00 -0.16 | -0.18 0.25 0.47 |
| Li3 | 0.25 -0.06 -0.17 | -0.01 0.00 0.03 | 0.10 -0.06 -1.29 | -0.10 -0.89 0.12 | -1.06 -0.09 -0.04 | 0.12 0.05 -0.34 |
| Li4 | 0.04 -0.02 0.05 | 0.03 -0.02 -0.03 | 0.01 -0.01 0.93 | 0.15 1.35 0.13 | 0.79 -0.05 0.07 | -0.10 0.11 -0.27 |
| Li5 | 0.23 0.35 0.10 | 0.30 -0.65 0.27 | -0.05 0.80 -2.21 | 0.06 -2.28 0.28 | -1.84 -0.47 -0.19 | -0.01 -0.06 -0.64 |
| Li6 | -0.19 -0.09 0.00 | 0.03 -0.01 0.05 | -0.09 -0.07 -1.20 | -0.10 -0.99 -0.02 | -1.00 -0.28 -0.05 | -0.20 -0.01 0.10 |
| Li7 | -0.01 0.00 0.32 | -0.01 0.01 0.30 | 0.00 -0.02 1.03 | 0.21 1.29 -0.15 | 0.82 -0.01 0.05 | 0.08 0.09 0.28 |
| Li8 | -0.18 0.13 0.20 | -0.17 0.04 0.13 | 0.04 0.11 2.29 | 0.41 2.59 -0.35 | 1.60 0.07 0.05 | -0.02 -0.17 0.72 |
| Li9 | 0.09 0.02 0.02 | 0.08 0.01 0.03 | 0.00 0.02 -0.09 | 0.03 0.12 0.08 | -0.15 -0.22 0.00 | 0.05 0.03 0.12 |
| Li10 | 0.06 0.01 -0.05 | 0.05 0.01 0.01 | -0.01 0.02 -0.16 | 0.02 0.17 0.05 | -0.17 -0.29 0.04 | 0.05 -0.04 -0.29 |
| Li11 | -0.33 0.16 0.09 | 0.12 -0.37 -0.16 | 0.06 0.08 1.98 | 0.23 2.46 -0.32 | 1.59 -0.01 -0.13 | -0.04 -0.11 -0.52 |
| Li12 | 0.02 0.01 -0.07 | 0.03 0.00 -0.35 | 0.02 0.00 -1.21 | 3.02 -0.21 -0.01 | -0.60 1.44 0.00 | -0.01 0.00 0.13 |
| Li13 | -0.22 0.09 -0.09 | 0.04 0.02 0.08 | -0.12 0.10 -1.22 | -0.11 -0.88 -0.08 | -1.05 -0.08 0.04 | -0.14 -0.04 -0.37 |
| Li14 | -0.06 0.04 0.11 | -0.03 0.04 -0.09 | -0.01 0.02 0.94 | 0.19 1.33 -0.13 | 0.85 -0.07 -0.07 | 0.11 -0.10 -0.18 |
| Li15 | -0.24 -0.36 0.16 | -0.30 0.63 0.31 | 0.03 -0.82 -2.18 | 0.04 -2.29 -0.24 | -1.83 -0.46 0.16 | 0.00 0.06 -0.65 |
| Li16 | 0.01 0.01 0.57 | 0.02 0.02 1.23 | -0.01 0.01 -1.53 | 0.57 -0.84 -0.04 | -0.56 0.19 0.02 | 0.01 0.01 0.13 |
| Li17 | 0.04 0.01 0.08 | 0.04 0.00 0.11 | 0.01 0.00 0.93 | 0.20 1.33 -0.02 | 0.67 -0.07 0.02 | -0.02 0.03 0.18 |
| Li18 | -0.03 0.00 0.17 | -0.02 0.02 0.07 | 0.00 -0.02 2.10 | 0.26 2.25 -0.02 | 1.46 0.28 0.00 | -0.01 -0.03 0.42 |
| Li19 | 0.01 0.00 0.50 | 0.02 0.01 0.69 | -0.01 0.01 -0.17 | -0.10 0.18 -0.06 | 0.03 -0.37 0.02 | 0.00 -0.02 0.17 |
| Li20 | 0.02 0.01 0.02 | 0.02 0.01 -0.17 | 0.00 0.00 -0.13 | -0.06 0.02 -0.05 | -0.03 -0.20 -0.03 | 0.00 0.01 -0.10 |
| Li21 | -0.02 0.00 -0.17 | -0.01 0.01 0.10 | 0.01 -0.01 1.13 | 0.59 2.30 -0.02 | 1.40 0.11 0.01 | -0.01 0.00 -0.24 |
| Li22 | -0.07 -0.13 -0.11 | 0.00 0.33 0.00 | 0.07 -0.45 -2.43 | -0.05 -2.30 0.07 | -1.75 -0.01 0.17 | 0.19 -0.23 0.46 |
| Li23 | 0.00 0.01 0.05 | 0.01 0.01 -0.13 | -0.01 0.01 -1.02 | 0.36 -1.05 -0.02 | -0.50 -0.33 -0.01 | 0.01 -0.01 0.01 |
| Li24 | 0.02 0.00 -0.19 | 0.02 0.00 -0.05 | 0.00 -0.01 0.56 | 0.22 1.30 0.00 | 0.66 -0.01 -0.01 | -0.03 -0.04 -0.07 |
| Li25 | 0.01 0.00 -0.08 | 0.04 0.00 -0.04 | 0.00 0.01 -1.51 | 1.08 -2.13 -0.01 | -2.01 -0.11 0.00 | -0.02 0.01 0.00 |
| Li26 | 0.22 0.12 0.01 | 0.00 0.02 0.08 | 0.07 0.09 -1.24 | -0.09 -0.97 0.04 | -1.01 -0.28 0.05 | 0.19 0.01 0.09 |
| Li27 | -0.02 0.01 0.04 | -0.01 0.01 -0.05 | -0.01 0.02 1.05 | 0.16 1.29 0.18 | 0.77 -0.06 -0.06 | -0.06 -0.13 0.24 |
| Li28 | 0.15 -0.13 0.02 | 0.18 0.00 -0.07 | -0.04 -0.13 2.32 | 0.41 2.61 0.37 | 1.60 0.08 -0.05 | 0.02 0.16 0.68 |
| Li29 | -0.08 -0.01 0.03 | -0.07 -0.01 0.09 | 0.00 -0.01 -0.16 | 0.03 0.13 -0.02 | -0.18 -0.21 -0.01 | -0.06 -0.03 0.10 |
| Li30 | -0.06 0.00 -0.18 | -0.05 0.00 -0.04 | 0.00 0.00 -0.31 | 0.03 0.18 0.02 | -0.19 -0.28 -0.02 | -0.05 0.01 -0.21 |
| N1 | 0.00 -0.03 0.40 | 0.03 0.00 0.17 | 0.01 -0.01 2.39 | 0.53 3.35 0.02 | 2.42 0.30 0.01 | 0.00 -0.02 0.15 |
| N2 | 0.00 0.00 -0.21 | -0.01 0.01 -0.80 | 0.00 0.01 -2.76 | -0.28 -2.79 -0.03 | -2.48 -0.35 0.01 | 0.00 0.00 -0.07 |
| N3 | -0.20 0.06 0.17 | -0.10 -0.26 0.25 | 0.10 -0.13 2.33 | 0.57 2.91 -0.42 | 1.97 0.19 -0.04 | -0.20 -0.11 0.09 |
| N4 | 0.49 -0.12 -0.34 | 0.27 -0.02 -0.27 | 0.38 0.33 -1.50 | 0.06 -2.78 -0.42 | -1.94 0.12 0.49 | -0.09 0.38 0.03 |
| N5 | 0.18 -0.06 0.12 | 0.08 0.29 0.22 | -0.08 0.08 2.34 | 0.57 2.89 0.39 | 1.97 0.19 0.04 | 0.19 0.09 0.06 |
| N6 | -0.47 0.12 -0.33 | -0.26 -0.02 -0.24 | -0.38 -0.30 -1.55 | 0.06 -2.78 0.43 | -1.92 0.12 -0.50 | 0.08 -0.35 0.00 |
| O1 | 0.01 0.00 -0.17 | 0.01 0.00 0.00 | 0.00 0.01 -0.71 | -0.08 -0.44 0.01 | -0.67 -0.26 0.00 | -0.01 0.00 -0.15 |
| O2 | -0.02 0.03 -0.05 | -0.03 0.06 -0.10 | -0.01 0.02 0.41 | 0.14 0.62 0.06 | 0.23 -0.07 -0.02 | 0.03 -0.02 0.02 |
| O3 | 0.00 0.01 0.11 | 0.02 0.03 -0.33 | 0.00 0.00 1.56 | 0.21 1.83 0.02 | 1.17 -0.02 0.00 | 0.02 0.00 -0.04 |
| O4 | 0.01 0.01 -0.06 | 0.01 0.00 0.13 | -0.01 0.01 -1.89 | -0.15 -1.67 0.01 | -1.44 -0.24 -0.01 | -0.01 0.00 -0.27 |
| O5 | 0.05 0.10 -0.07 | 0.11 0.12 -0.06 | 0.00 0.02 -0.71 | -0.06 -0.56 0.14 | -0.64 -0.33 0.16 | 0.07 0.01 -0.09 |
| O6 | 0.04 -0.03 -0.07 | 0.05 0.00 -0.08 | 0.02 -0.03 0.33 | 0.16 0.68 -0.11 | 0.21 -0.06 0.03 | -0.02 0.04 0.06 |
| O7 | -0.08 0.01 -0.13 | -0.04 -0.04 -0.04 | 0.01 0.05 1.37 | 0.29 1.84 -0.33 | 1.06 0.02 0.03 | -0.07 -0.03 0.09 |
| O8 | -0.03 0.04 -0.16 | -0.01 0.08 0.00 | -0.12 0.05 -1.70 | 0.18 -1.65 -0.10 | -1.43 -0.10 -0.06 | 0.06 -0.08 0.12 |
| O9 | -0.04 -0.08 -0.08 | -0.10 -0.12 -0.07 | -0.01 -0.01 -0.74 | -0.05 -0.55 -0.15 | -0.65 -0.34 -0.16 | -0.07 -0.02 -0.11 |
| O10 | 0.00 0.02 -0.13 | 0.00 -0.04 -0.13 | -0.01 0.01 0.34 | 0.13 0.65 0.05 | 0.21 -0.13 0.00 | -0.02 -0.04 0.00 |
| O11 | 0.06 -0.04 -0.17 | 0.03 0.05 -0.09 | -0.02 -0.08 1.38 | 0.29 1.83 0.30 | 1.06 0.04 -0.03 | 0.04 -0.01 0.09 |
| O12 | 0.04 -0.03 -0.17 | 0.04 -0.07 0.00 | 0.10 -0.02 -1.71 | 0.18 -1.64 0.09 | -1.43 -0.11 0.07 | -0.07 0.08 0.12 |

They add this to e, in C/m²:

```
-0.002  -0.004   0.000  -0.067   0.156   0.002
 0.002  -0.001   0.001  -0.002   0.032   0.003
 0.136   0.163   0.008   0.003  -0.002  -0.010
```

So the whole tensor is:

```
-0.002  -0.003  -0.001  -0.063   0.163   0.002
 0.002  -0.001   0.001   0.002   0.039   0.003
 0.145   0.170   0.026   0.003  -0.002  -0.003
```

Its largest entry has a size of 0.17 ± 0.01 C/m². Worked out again, it changes by 0.002 with every frequency raised by 0.30%, as the tests moved the first frozen mode, with its noise added in quadrature. With the field's response in HSE06 instead it is 0.17 C/m², which the error bar leaves out.

The same shifts lower the elastic constants by ΛᵀΦ⁻¹Λ/V, from a mean of 198.0 GPa for C₁₁, C₂₂ and C₃₃ with the atoms held to 139.4. At zero field, in GPa, they are:

```
157.9   24.0   17.1    0.0    0.1    0.2
 24.0  152.9   22.9   -0.1    0.0    0.8
 17.1   22.9  107.4    0.1   -0.1   -4.9
  0.0   -0.1    0.1   26.6   -3.1    0.1
  0.1    0.0   -0.1   -3.1   34.5   -0.1
  0.2    0.8   -4.9    0.1   -0.1   49.7
```

The response to a stress is d = e C⁻¹, in pC/N:

```
-0.02  -0.02   0.01  -1.83   4.57   0.05
 0.01  -0.01   0.02   0.21   1.14   0.07
 0.78   1.01  -0.10   0.10  -0.06  -0.09
```

Over all directions, the largest longitudinal coefficient, the charge on two faces for a force across them, is 2.1 ± 0.1 pC/N, along (-0.81, 0.09, 0.58). Worked out again, it changes by 0.03 with every frequency raised by 0.30%, as the tests moved the first frozen mode, with its noise added in quadrature. With the field's response in HSE06 instead it is 2.1 pC/N, which the error bar leaves out. The strained cells' mesh, cutoff and step weren't tested, and aren't in these error bars. In Kelvin's form, which doubles the shear constants, the lowest eigenvalue of the elastic constants is 51.1 GPa.

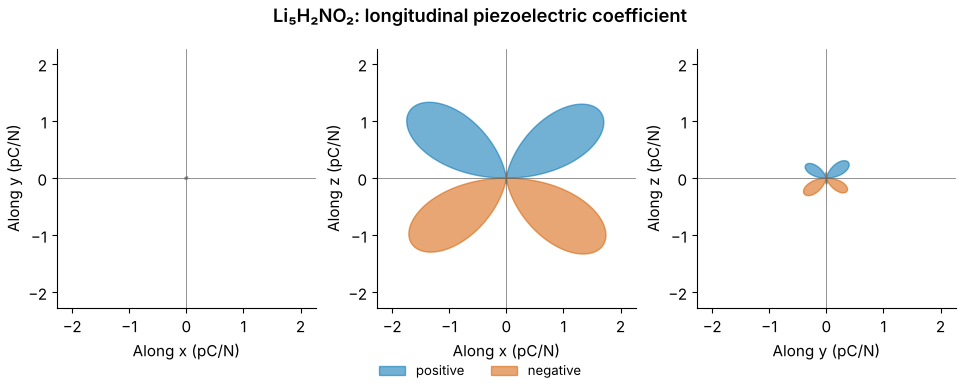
The longitudinal piezoelectric coefficient of polymorph S26 of Li5H2NO2 in the three Cartesian planes. The distance from the centre is its size along that direction, and the colour its sign. A plane that looks empty has almost none.

## Polarisation

The point group 1 is polar. A polarisation has a meaning only against a non-polar reference, and the nearest centrosymmetric arrangement that was found in this cell needs an atom to move by 1.25 Å, so none is given.

## Second harmonics

Third-order perturbation theory in r²SCAN gives the electrons' static second-order susceptibility, half of which is the second-harmonic tensor. In pm/V, with the harmonic's polarisation as rows and the pump's pairs xx, yy, zz, yz, xz and xy as columns, it returned the susceptibility:

```
 0.0029  -0.0034   0.0122  -0.3441  -0.7672   0.0078
 0.0078   0.0039  -0.0130  -0.7908  -0.3441  -0.0034
-0.7672  -0.7908  -1.0031  -0.0130   0.0122  -0.3441
```

Halved and averaged over the symmetry, that is:

```
 0.001  -0.002   0.006  -0.172  -0.384   0.004
 0.004   0.002  -0.006  -0.395  -0.172  -0.002
-0.384  -0.395  -0.502  -0.006   0.006  -0.172
```

The largest static second-harmonic coefficient is d₃₃ = -0.5015 ± 0.0003 pm/V, and the root mean square for a powder is 0.511. That error bar is the program's own estimate, and leaves out the cutoff and the relaxation's tolerance, which can matter more. These are the limits at long wavelength. The indices' dispersion, which decides whether the phases can be matched, isn't included.

The error bars are numerical, and rounded up. They leave out the functional's own error, which is usually the larger, and all effects of temperature.

These are this log's own runs. The modes and the unstrained crystal's tensors are from those of the earlier logs, whose wall times name their builds.

```
Our DFT code, r²SCAN+rVV10, the stress and forces of a strained cell: 60 atoms (P1 at rest), 6×4×2 k-points, 500 eV, 10 s (median of 12 runs) on one NVIDIA H100 GPU
```

## Limits

All values are at 0 K, for a single domain.
